# The vibrations of CsZnCuF4

The nominal charges in CsZnCuF4 are Cs +1, Zn +2, Cu +1 and F -1. These are the harmonic vibrations of its low states, in a learned interatomic potential.

## S1, at 0.0 meV/atom

Harmonic phonons, in a supercell of 56 atoms: the mean frequency is 6.46 THz and the highest 18.47 THz.
At the few wave vectors tested for instability, no mode lies below 0.3i THz.
The zero-point energy is 40.0 meV/atom. The vibrational free energy is -14.0 meV/atom at 300 K and -310.8 at 900 K, with entropies of 3.91 and 7.05 k per atom.

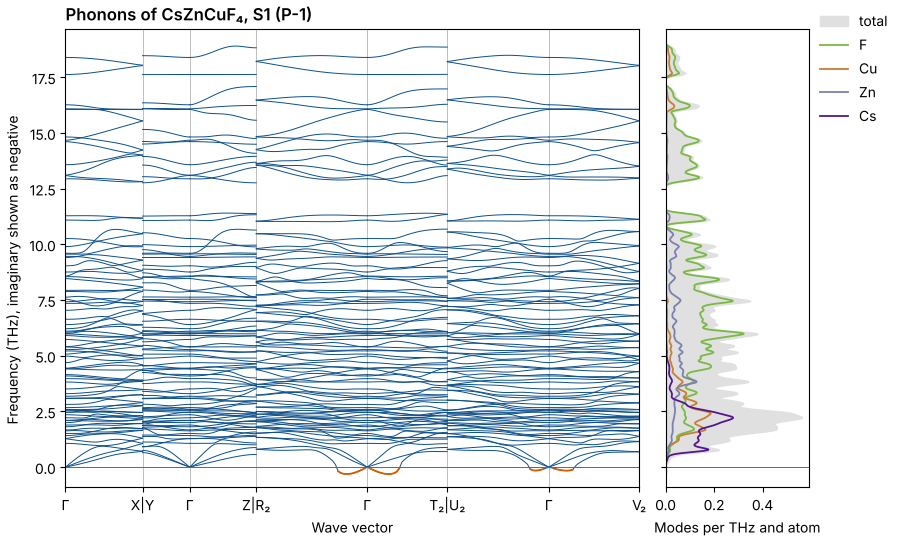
The phonon dispersion of S1, the lowest state, and its density of states by element, from finite displacements in a supercell of 896 atoms in the learned potential, with no splitting of longitudinal and transverse optical modes at Γ. A branch dips to 0.31i THz, but only where it is interpolated: at the wave vectors that the supercell holds, none is imaginary. The top tenth of the frequency range, which ends near 18.9 THz, is 70% F and 30% Cu by kinetic energy, and the lowest 15% of the modes are 49% Cs, 24% Cu and 19% F.

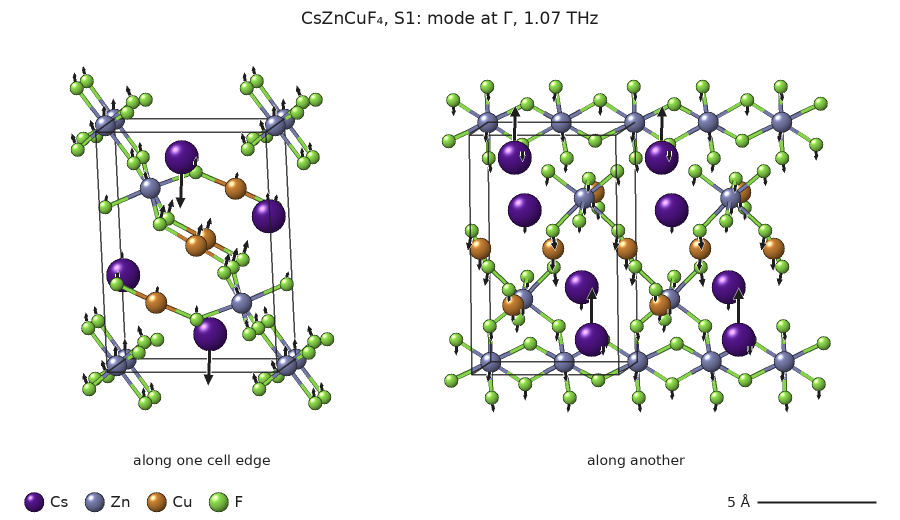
The lowest optical mode at Γ, in S1: 1.07 THz (36 cm⁻¹). By kinetic energy it is 81% Cs. The arrows give the atoms' displacements, much enlarged and seen along two edges of the cell. Those under 15% of the largest are left out.

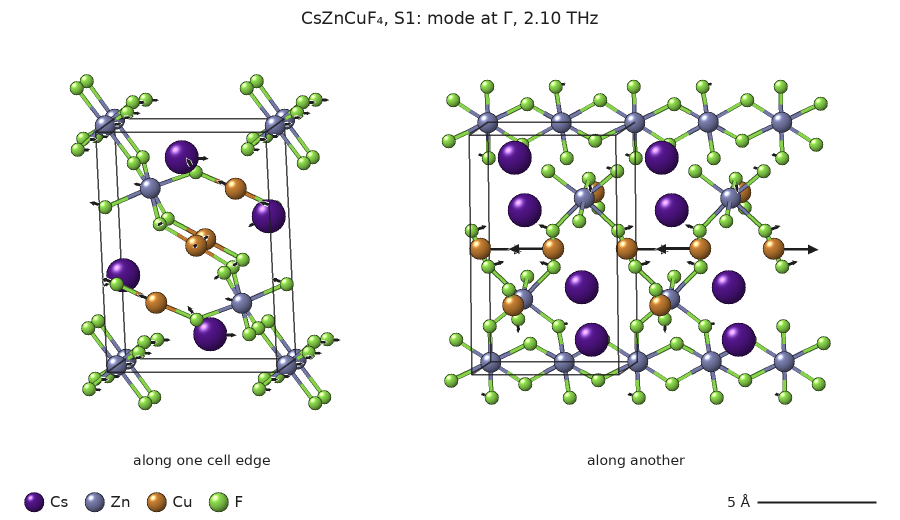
The mode at Γ in which Cu carries most of the motion, in S1: 2.10 THz (70 cm⁻¹). By kinetic energy it is 69% Cu and 17% Cs. The arrows give the atoms' displacements, much enlarged and seen along two edges of the cell. Those under 15% of the largest are left out.

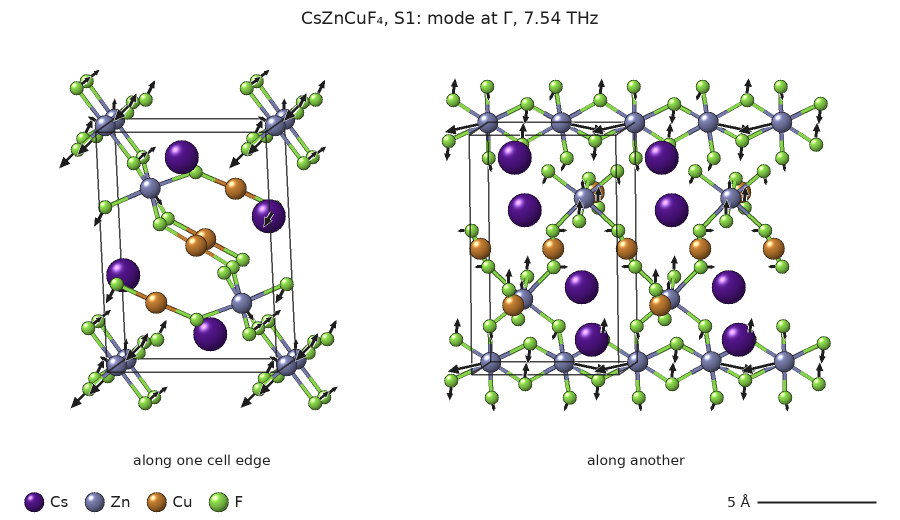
The mode at Γ in which Zn carries most of the motion, in S1: 7.54 THz (251 cm⁻¹). By kinetic energy it is 77% Zn and 22% F. The arrows give the atoms' displacements, much enlarged and seen along two edges of the cell. Those under 15% of the largest are left out.

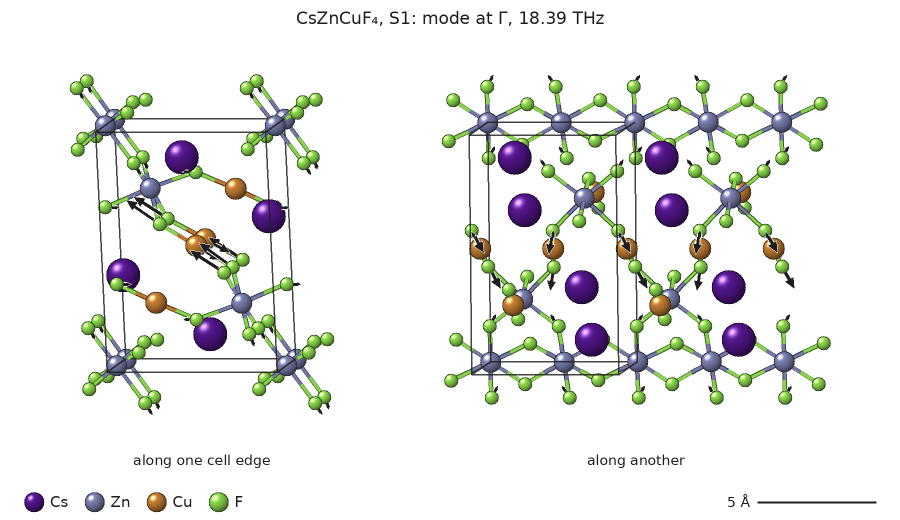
The highest mode at Γ, in S1: 18.39 THz (614 cm⁻¹). By kinetic energy it is 71% F and 29% Cu. The arrows give the atoms' displacements, much enlarged and seen along two edges of the cell. Those under 15% of the largest are left out.

## S2, at +6.2 meV/atom

Harmonic phonons, in a supercell of 112 atoms: the mean frequency is 6.42 THz and the highest 18.52 THz.
This small supercell only interpolates most wave vectors, so imaginary modes in it are weak evidence of instability. They came out at q = (0, 0.5, 0), 0.57i THz (its cell is too large to follow); q = (0, 0.5, 0.5), 0.48i THz (its cell is too large to follow); q = (0.5, 0, 0), 0.42i THz (its cell is too large to follow); q = (0.5, 0, 0.5), 0.39i THz (its cell is too large to follow).
On the mesh, 0.2% of the modes came out below 0.3i THz. Imaginary modes count as real in what follows.
The zero-point energy is 39.8 meV/atom. The vibrational free energy is -14.4 meV/atom at 300 K and -311.7 at 900 K, with entropies of 3.92 and 7.06 k per atom.

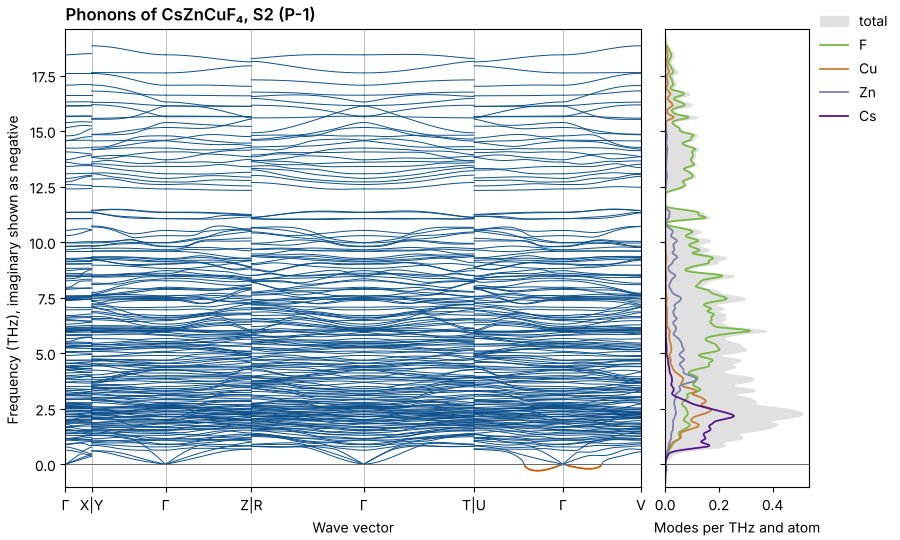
The phonon dispersion of S2, at +6.2 meV/atom, and its density of states by element, from finite displacements in a supercell of 896 atoms in the learned potential, with no splitting of longitudinal and transverse optical modes at Γ. A branch dips to 0.29i THz, but only where it is interpolated: at the wave vectors that the supercell holds, none is imaginary. The search's smaller supercell had given 0.57i THz at q = (0, 0.5, 0), which this one doesn't bear out. The top tenth of the frequency range, which ends near 18.8 THz, is 72% F and 28% Cu by kinetic energy, and the lowest 15% of the modes are 52% Cs, 22% Cu and 18% F.

## S3, at +7.4 meV/atom

Harmonic phonons, in a supercell of 84 atoms: the mean frequency is 6.40 THz and the highest 17.75 THz.
At the few wave vectors tested for instability, no mode lies below 0.3i THz.
The zero-point energy is 39.7 meV/atom. The vibrational free energy is -10.9 meV/atom at 300 K and -300.8 at 900 K, with entropies of 3.78 and 6.92 k per atom.

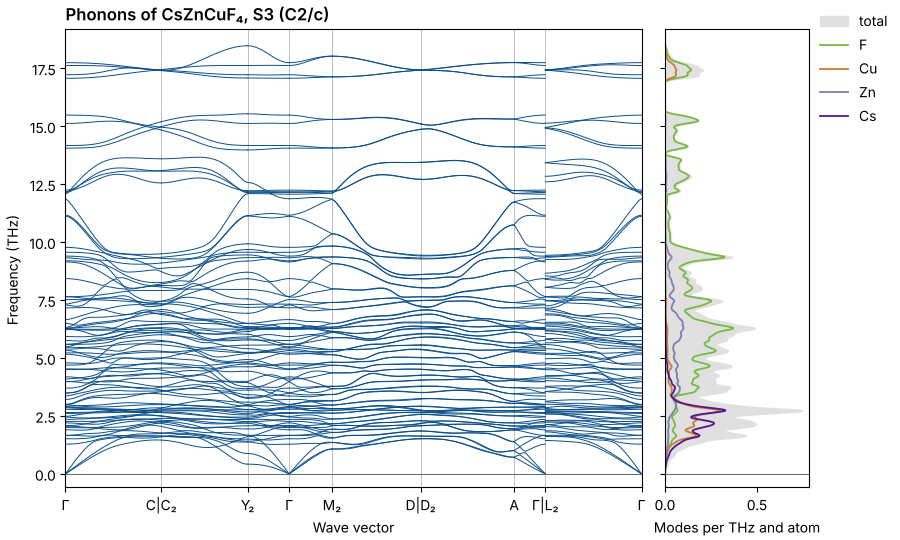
The phonon dispersion of S3, at +7.4 meV/atom, and its density of states by element, from finite displacements in a supercell of 448 atoms in the learned potential, with no splitting of longitudinal and transverse optical modes at Γ. No branch is imaginary. The top tenth of the frequency range, which ends near 18.4 THz, is 69% F and 31% Cu by kinetic energy, and the lowest 15% of the modes are 47% Cs and 33% Cu.
